# The orderings of Al2ZnW3O13 on framework F1

The nominal charges in Al2ZnW3O13 are Al +3, Zn +2, W +6 and O -2. This lists ways in which its elements can be arranged on one framework, each relaxed, atoms and cell together. These energies come from a learned interatomic potential, not from DFT, and are for static structures at zero pressure.

Framework F1 was taken from state S1. In its cell of 57 atoms, Al and Zn share sites, which gives 84 arrangements. With the shared sites taken as alike it has space group P1, and 3 symmetry operations map the cell on itself. Symmetry leaves 30 distinct ones, and all were relaxed.

The mean cell, in Å and degrees: a 7.630, b 10.407, c 10.240, α 60.1, β 84.2, γ 68.9
Its other atoms, in fractional coordinates:
W 0.725 0.276 0.682
W 0.454 0.190 0.356
W 0.403 0.045 0.936
W 0.391 0.942 0.682
W 0.119 0.856 0.357
W 0.068 0.712 0.937
W 0.059 0.608 0.683
W 0.788 0.522 0.356
W 0.736 0.379 0.936
O 0.586 0.066 0.559
O 0.547 0.876 0.867
O 0.570 0.323 0.261
O 0.594 0.422 0.493
O 0.569 0.181 0.787
O 0.579 0.609 0.201
O 0.287 0.128 0.726
O 0.295 0.369 0.406
O 0.250 0.613 0.087
O 0.243 0.698 0.319
O 0.272 0.221 0.944
O 0.212 0.458 0.645
O 0.904 0.613 0.018
O 0.252 0.732 0.559
O 0.212 0.544 0.868
O 0.232 0.993 0.262
O 0.260 0.089 0.494
O 0.235 0.846 0.787
O 0.246 0.277 0.203
O 0.952 0.796 0.726
O 0.960 0.034 0.409
O 0.917 0.279 0.086
O 0.909 0.364 0.318
O 0.937 0.889 0.941
O 0.879 0.126 0.643
O 0.572 0.280 0.017
O 0.919 0.400 0.558
O 0.879 0.215 0.864
O 0.902 0.657 0.261
O 0.927 0.754 0.495
O 0.902 0.514 0.787
O 0.912 0.942 0.207
O 0.617 0.464 0.725
O 0.626 0.700 0.407
O 0.587 0.946 0.085
O 0.574 0.032 0.319
O 0.605 0.556 0.942
O 0.544 0.793 0.642
O 0.243 0.944 0.019
The shared sites:
1 0.376 0.534 0.279
2 0.316 0.337 0.013
3 0.181 0.334 0.576
4 0.045 0.197 0.280
5 0.982 0.005 0.013
6 0.846 0.001 0.578
7 0.708 0.866 0.280
8 0.650 0.670 0.012
9 0.511 0.668 0.576

Each line gives the elements on the shared sites in that order, the space group before relaxing if it isn't P1, the number of arrangements that symmetry makes the same as this one, the relaxed volume in Å³/atom, and the energy in meV per atom above the lowest state of Al2ZnW3O13 that the search found. 

Al Zn Al Al Al Zn Al Zn Al, ×3, 11.48, +9.1
Al Al Al Al Al Al Zn Zn Zn, ×3, 11.49, +13.5
Al Al Zn Al Al Zn Al Al Zn, ×1, 11.27, +21.0
Al Al Al Zn Al Zn Al Zn Al, ×3, 11.49, +12.0
Zn Al Al Zn Al Zn Al Al Al, ×3, 11.53, +18.5
Zn Al Al Al Al Al Al Zn Zn, ×3, 11.46, +15.3
Al Al Zn Zn Al Al Al Zn Al, ×3, 11.52, +11.5
Al Zn Zn Al Al Al Al Zn Al, ×3, 11.43, +11.0
Al Al Al Zn Al Zn Zn Al Al, ×3, 11.55, +15.1
Zn Al Al Al Al Al Zn Zn Al, ×3, 11.54, +12.0
Al Al Al Zn Al Zn Al Al Zn, ×3, 11.42, +20.9
Al Al Zn Al Al Zn Al Zn Al, ×3, 11.34, +16.2
Al Al Zn Al Al Zn Zn Al Al, ×3, 11.42, +19.0
Al Zn Al Zn Al Al Al Zn Al, ×3, 11.50, +8.0
Al Zn Al Al Zn Al Al Zn Al, ×1, 11.50, 0.0
Al Al Zn Al Al Al Al Zn Zn, ×3, 11.31, +17.3
Zn Al Al Zn Al Al Al Zn Al, ×3, 11.54, +12.0
Zn Zn Al Al Al Al Al Zn Al, ×3, 11.51, +7.6
Zn Al Al Zn Al Al Zn Al Al, ×1, 11.61, +13.9
Al Al Zn Zn Al Zn Al Al Al, ×3, 11.49, +17.1
Al Zn Al Al Al Al Zn Zn Al, ×3, 11.52, +4.2
Al Al Al Al Al Zn Al Zn Zn, ×3, 11.33, +15.2
Al Al Al Zn Al Al Zn Zn Al, ×3, 11.56, +8.3
Zn Al Al Al Al Zn Zn Al Al, ×3, 11.52, +17.0
Al Al Al Zn Al Al Al Zn Zn, ×3, 11.45, +14.1
Al Al Al Al Al Zn Zn Zn Al, ×3, 11.54, +8.6
Al Zn Al Zn Al Zn Al Al Al, ×3, 11.47, +17.4
Al Al Zn Al Al Al Zn Zn Al, ×3, 11.45, +14.9
Zn Al Al Al Al Zn Al Zn Al, ×3, 11.43, +16.2
Al Al Al Al Zn Zn Al Zn Al, ×3, 11.43, +8.7

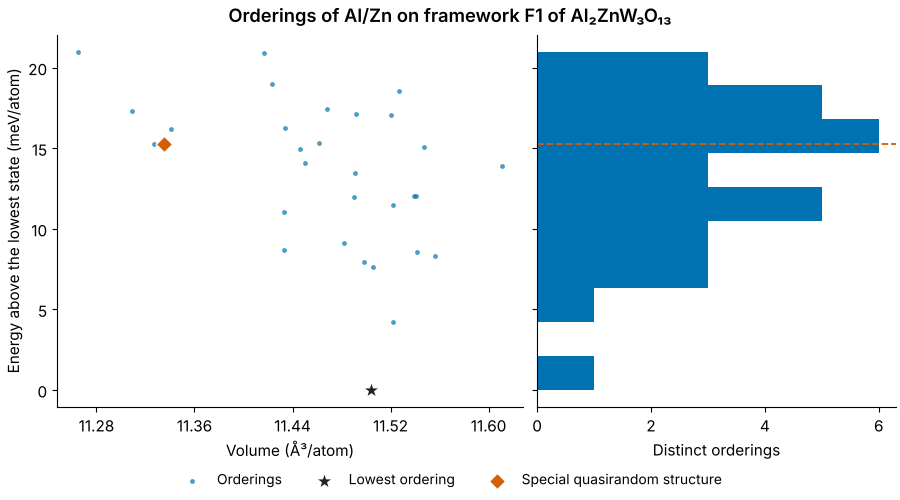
The 30 distinct orderings of Al/Zn in the 57-atom cell of framework F1 lie from 0.0 to +21.0 meV/atom once relaxed. The special quasirandom structure lies at +15.2. The mean over all arrangements is +13.3.
